# Carrier masses and polarons: Cd5Bi6PbO18F6, polymorph F1

The bands are VASP's, in r²SCAN, with a Hubbard U where the polymorph has one.

The nominal charges in Cd5Bi6PbO18F6 are Cd +2, Bi +5, Pb +2, O -2 and F -1.

## Carrier masses and polarons of Cd5Bi6PbO18F6 (F1)

The values are those of one ordering, F1-1, which stands for 60% of the polymorph at 300 K. The other orderings are left out, and so is the scattering by disorder.

### The bands

The cell, in Å, is the one relaxed in r²SCAN+rVV10, with 36 atoms. Tensors below are in its Cartesian frame, directions in square brackets are the nearest short multiples of its vectors, within 8°, and k-points are fractions of its reciprocal vectors.

```
    5.6112    -0.0062    -0.0021
   -0.3876     7.9831    -0.0452
   -2.4313    -0.7056    12.2091
```

The density was found in r²SCAN without spin–orbit coupling, in VASP, with plane waves to 500 eV on a 5×4×2 mesh. rVV10, which serves the forces, is left out. No Hubbard term is added. The moments were started opposed, as in the lowest of the calculated orders that fit this cell, and the cell ended with 0.0 μB. That state is kept at every temperature.

VASP printed these iterations, with the energy, its change and the residuals:

```
       N       E                     dE             d eps       ncg     rms          rms(c)
DAV:   1     0.673613903159E+04    0.67361E+04   -0.14909E+05 21320   0.254E+03
DAV:   2     0.121934870280E+04   -0.55168E+04   -0.52399E+04 20240   0.961E+02
DAV:   3    -0.428527890886E+03   -0.16479E+04   -0.15493E+04 24370   0.562E+02
DAV:   4    -0.780141582308E+03   -0.35161E+03   -0.33694E+03 30340   0.285E+02
DAV:   5    -0.808350315933E+03   -0.28209E+02   -0.27515E+02 31232   0.984E+01
DAV:   6    -0.809944203960E+03   -0.15939E+01   -0.15722E+01 31352   0.207E+01    0.481E+01
DAV:   7    -0.688938396045E+03    0.12101E+03   -0.26507E+01 25256   0.686E+01    0.409E+01
DAV:   8    -0.681969176700E+03    0.69692E+01   -0.83018E+01 33152   0.496E+01    0.320E+01
DAV:   9    -0.682620411886E+03   -0.65124E+00   -0.11135E+01 26040   0.204E+01    0.226E+01
DAV:  10    -0.684241590455E+03   -0.16212E+01   -0.56377E+00 30096   0.168E+01    0.132E+01
DAV:  11    -0.683107500442E+03    0.11341E+01   -0.25695E+00 28736   0.138E+01    0.355E+00
DAV:  12    -0.683040051890E+03    0.67449E-01   -0.13760E+00 32312   0.620E+00    0.104E+00
DAV:  13    -0.683040289608E+03   -0.23772E-03   -0.98322E-02 28080   0.163E+00    0.845E-01
DAV:  14    -0.683040750028E+03   -0.46042E-03   -0.14239E-02 30264   0.870E-01    0.278E-01
DAV:  15    -0.683043238050E+03   -0.24880E-02   -0.52187E-03 30248   0.412E-01    0.188E-01
DAV:  16    -0.683043452345E+03   -0.21430E-03   -0.25089E-03 27264   0.420E-01    0.137E-01
DAV:  17    -0.683043495267E+03   -0.42922E-04   -0.60215E-04 20352   0.184E-01    0.500E-02
DAV:  18    -0.683043510995E+03   -0.15728E-04   -0.95451E-05 11744   0.725E-02    0.453E-02
DAV:  19    -0.683043501020E+03    0.99750E-05   -0.68879E-05 11312   0.831E-02    0.172E-02
DAV:  20    -0.683043487176E+03    0.13844E-04   -0.39855E-05 10880   0.552E-02    0.890E-03
DAV:  21    -0.683043486909E+03    0.26709E-06   -0.26466E-05 10576   0.387E-02
   1 F= -.68304349E+03 E0= -.68304349E+03  d E =-.594499-118  mag=     0.0000
```

Transport needs the bands' slopes within a few kT of each edge, which a uniform mesh smooths over where a valley is narrow. So the levels were found on an 8×6×4 mesh. No band bends sharply enough near an edge to need a finer spacing there. The mesh has 100 distinct k-points. 31 valence and 8 conduction levels come within 1.2 eV of the edges, and BoltzTraP2 fitted each by a Fourier series that reaches 90 Å in real space. The density, the levels and the fit took 5435 s on 16 CPUs (AMD EPYC).

These are the levels in eV that VASP returned at those k-points, beginning with the nearest to either edge. V1 is the highest valence level and C1 the lowest conduction level.

| k | V3 | V2 | V1 | C1 | C2 | C3 |
| --- | --- | --- | --- | --- | --- | --- |
| (0, 0, 0.5) | 1.6528 | 1.8327 | 1.8371 | 3.5874 | 3.6529 | 3.8066 |
| (0, 0.5, 0.5) | 1.6281 | 1.7669 | 1.7693 | 3.5756 | 3.6434 | 3.7752 |
| (0, 0.5, 0.25) | 1.6176 | 1.7552 | 1.7566 | 3.5771 | 3.6425 | 3.7764 |
| (0, 0.5, 0) | 1.6047 | 1.7460 | 1.7465 | 3.5784 | 3.6417 | 3.7778 |
| (0.125, −0.333, 0.25) | 1.6495 | 1.7916 | 1.7953 | 3.5784 | 3.6604 | 3.8008 |
| (0.125, −0.333, 0) | 1.6412 | 1.7654 | 1.7676 | 3.5791 | 3.6623 | 3.8015 |
| (0, 0.333, 0.5) | 1.6219 | 1.7921 | 1.7941 | 3.5801 | 3.6458 | 3.7846 |
| (0.125, −0.333, 0.5) | 1.6556 | 1.7732 | 1.7760 | 3.5803 | 3.6621 | 3.8010 |
| (0, 0.333, −0.25) | 1.6053 | 1.7895 | 1.7909 | 3.5806 | 3.6441 | 3.7851 |
| (0.125, −0.167, 0.25) | 1.6695 | 1.8151 | 1.8200 | 3.5806 | 3.6647 | 3.8141 |
| (0.125, 0.5, 0.25) | 1.6245 | 1.7587 | 1.7596 | 3.5808 | 3.6579 | 3.7857 |
| (0, 0.333, 0.25) | 1.6196 | 1.7674 | 1.7682 | 3.5810 | 3.6464 | 3.7857 |
| (0.125, −0.333, −0.25) | 1.6440 | 1.7450 | 1.7472 | 3.5810 | 3.6640 | 3.8018 |
| (0.125, −0.167, 0) | 1.6663 | 1.7908 | 1.7944 | 3.5810 | 3.6660 | 3.8138 |
| (0, 0.333, 0) | 1.6001 | 1.7676 | 1.7681 | 3.5813 | 3.6445 | 3.7861 |
| (0.125, 0.5, 0.5) | 1.6143 | 1.7609 | 1.7627 | 3.5816 | 3.6593 | 3.7858 |
| (0.125, 0.5, 0) | 1.6167 | 1.7320 | 1.7332 | 3.5817 | 3.6592 | 3.7871 |
| (0.125, 0.5, −0.25) | 1.6032 | 1.7357 | 1.7365 | 3.5825 | 3.6608 | 3.7872 |
| (0.125, −0.167, 0.5) | 1.6735 | 1.7981 | 1.8025 | 3.5827 | 3.6657 | 3.8137 |
| (0.125, −0.167, −0.25) | 1.6677 | 1.7725 | 1.7762 | 3.5832 | 3.6670 | 3.8137 |
| (0.25, −0.167, 0.25) | 1.6926 | 1.7916 | 1.7982 | 3.5837 | 3.6892 | 3.8340 |
| (0.125, 0, 0.25) | 1.6621 | 1.8149 | 1.8182 | 3.5840 | 3.6669 | 3.8139 |
| (0.25, −0.333, 0.25) | 1.6383 | 1.7827 | 1.7873 | 3.5843 | 3.6881 | 3.8247 |
| (0.25, −0.167, 0) | 1.6887 | 1.7800 | 1.7878 | 3.5845 | 3.6902 | 3.8337 |
| (0.125, 0, 0) | 1.6605 | 1.7899 | 1.7919 | 3.5848 | 3.6676 | 3.8137 |
| (0, 0.167, 0) | 1.6295 | 1.7924 | 1.7931 | 3.5852 | 3.6503 | 3.8003 |
| (0.25, −0.333, 0) | 1.6424 | 1.7627 | 1.7681 | 3.5852 | 3.6896 | 3.8245 |
| (0, 0.167, −0.25) | 1.6311 | 1.8145 | 1.8172 | 3.5854 | 3.6498 | 3.8004 |
| (0.125, 0.333, 0.25) | 1.5980 | 1.7649 | 1.7654 | 3.5855 | 3.6604 | 3.7865 |
| (0.25, 0, 0.25) | 1.6906 | 1.7807 | 1.7846 | 3.5855 | 3.6906 | 3.8294 |
| (0, 0.167, 0.25) | 1.6373 | 1.7974 | 1.7991 | 3.5856 | 3.6512 | 3.8003 |
| (0, 0.167, 0.5) | 1.6385 | 1.8218 | 1.8252 | 3.5857 | 3.6507 | 3.8003 |
| (0.125, 0, 0.5) | 1.6624 | 1.8102 | 1.8147 | 3.5857 | 3.6671 | 3.8138 |
| (0.125, 0.333, 0.5) | 1.5802 | 1.7800 | 1.7811 | 3.5860 | 3.6609 | 3.7863 |
| (0.125, 0, −0.25) | 1.6588 | 1.7844 | 1.7881 | 3.5864 | 3.6679 | 3.8136 |
| (0.125, 0.167, 0.25) | 1.6261 | 1.7934 | 1.7940 | 3.5864 | 3.6650 | 3.8015 |
| (0, 0, 0) | 1.6450 | 1.8005 | 1.8020 | 3.5865 | 3.6529 | 3.8061 |
| (0.125, 0.333, 0) | 1.6046 | 1.7397 | 1.7414 | 3.5865 | 3.6608 | 3.7876 |
| (0.25, −0.167, 0.5) | 1.6808 | 1.7569 | 1.7647 | 3.5867 | 3.6894 | 3.8334 |
| (0, 0, 0.25) | 1.6489 | 1.8157 | 1.8188 | 3.5869 | 3.6529 | 3.8063 |
| (0.125, 0.333, −0.25) | 1.5906 | 1.7566 | 1.7574 | 3.5869 | 3.6613 | 3.7873 |
| (0.25, 0, 0) | 1.6884 | 1.7652 | 1.7685 | 3.5869 | 3.6916 | 3.8295 |
| (0.125, 0.167, 0) | 1.6288 | 1.7677 | 1.7679 | 3.5873 | 3.6654 | 3.8019 |
| (0.25, −0.333, 0.5) | 1.6375 | 1.7453 | 1.7492 | 3.5874 | 3.6888 | 3.8249 |
| (0.25, 0.5, 0.25) | 1.6029 | 1.7439 | 1.7439 | 3.5875 | 3.6882 | 3.8098 |
| (0.125, 0.167, 0.5) | 1.6195 | 1.8019 | 1.8043 | 3.5876 | 3.6652 | 3.8014 |
| (0.25, −0.167, −0.25) | 1.6704 | 1.7509 | 1.7597 | 3.5876 | 3.6904 | 3.8331 |
| (0.25, 0, 0.5) | 1.6683 | 1.7602 | 1.7671 | 3.5881 | 3.6904 | 3.8289 |
| (0.125, 0.167, −0.25) | 1.6216 | 1.7763 | 1.7785 | 3.5883 | 3.6654 | 3.8016 |
| (0.25, −0.333, −0.25) | 1.6434 | 1.7219 | 1.7272 | 3.5883 | 3.6903 | 3.8246 |
| (0.25, 0.167, 0.25) | 1.6426 | 1.7584 | 1.7587 | 3.5884 | 3.6911 | 3.8148 |
| (0.25, 0.5, 0) | 1.6133 | 1.7120 | 1.7126 | 3.5886 | 3.6898 | 3.8098 |
| (0.25, 0, −0.25) | 1.6571 | 1.7509 | 1.7570 | 3.5894 | 3.6913 | 3.8289 |
| (0.25, 0.333, 0.25) | 1.6027 | 1.7324 | 1.7345 | 3.5895 | 3.6898 | 3.8044 |
| (0.25, 0.167, 0) | 1.6534 | 1.7230 | 1.7265 | 3.5898 | 3.6920 | 3.8151 |
| (0.25, 0.5, 0.5) | 1.6032 | 1.7222 | 1.7222 | 3.5899 | 3.6889 | 3.8101 |
| (0.25, 0.167, 0.5) | 1.6190 | 1.7463 | 1.7494 | 3.5904 | 3.6909 | 3.8146 |
| (0.25, 0.333, 0) | 1.6267 | 1.6862 | 1.6917 | 3.5909 | 3.6909 | 3.8049 |
| (0.25, 0.5, −0.25) | 1.6209 | 1.6840 | 1.6849 | 3.5911 | 3.6905 | 3.8102 |
| (0.25, 0.333, 0.5) | 1.5874 | 1.7262 | 1.7263 | 3.5914 | 3.6900 | 3.8046 |
| (0.25, 0.167, −0.25) | 1.6242 | 1.7190 | 1.7209 | 3.5920 | 3.6918 | 3.8150 |
| (0.25, 0.333, −0.25) | 1.6090 | 1.6864 | 1.6874 | 3.5930 | 3.6911 | 3.8050 |
| (0.375, −0.167, 0.25) | 1.6604 | 1.7627 | 1.7724 | 3.5952 | 3.7003 | 3.8445 |
| (0.375, 0, 0.25) | 1.6798 | 1.7483 | 1.7572 | 3.5954 | 3.7008 | 3.8379 |
| (0.375, −0.167, 0) | 1.6646 | 1.7640 | 1.7736 | 3.5957 | 3.7007 | 3.8445 |
| (0.375, 0, 0) | 1.6793 | 1.7555 | 1.7626 | 3.5961 | 3.7014 | 3.8383 |
| (0.375, −0.333, 0.25) | 1.6118 | 1.7484 | 1.7539 | 3.5972 | 3.7008 | 3.8420 |
| (0.375, 0.167, 0.25) | 1.6617 | 1.7170 | 1.7198 | 3.5974 | 3.7017 | 3.8295 |
| (0.375, −0.333, 0) | 1.6202 | 1.7402 | 1.7468 | 3.5976 | 3.7015 | 3.8417 |
| (0.375, 0, 0.5) | 1.6266 | 1.7469 | 1.7553 | 3.5979 | 3.6999 | 3.8373 |
| (0.375, −0.167, 0.5) | 1.6348 | 1.7425 | 1.7523 | 3.5979 | 3.6997 | 3.8437 |
| (0.375, 0.167, 0) | 1.6679 | 1.7142 | 1.7153 | 3.5983 | 3.7025 | 3.8298 |
| (0.375, −0.167, −0.25) | 1.6425 | 1.7443 | 1.7537 | 3.5985 | 3.7002 | 3.8438 |
| (0.375, 0, −0.25) | 1.6334 | 1.7537 | 1.7603 | 3.5986 | 3.7004 | 3.8377 |
| (0.375, 0.333, 0.25) | 1.6254 | 1.6913 | 1.6943 | 3.5993 | 3.7021 | 3.8269 |
| (0.375, 0.5, 0.25) | 1.6060 | 1.7055 | 1.7060 | 3.5994 | 3.7017 | 3.8329 |
| (0.375, 0.167, 0.5) | 1.6050 | 1.7204 | 1.7239 | 3.5998 | 3.7011 | 3.8292 |
| (0.375, −0.333, 0.5) | 1.6088 | 1.7175 | 1.7221 | 3.6000 | 3.7008 | 3.8414 |
| (0.375, 0.5, 0) | 1.6096 | 1.6978 | 1.6989 | 3.6001 | 3.7026 | 3.8328 |
| (0.375, 0.333, 0) | 1.6339 | 1.6818 | 1.6844 | 3.6004 | 3.7030 | 3.8271 |
| (0.375, −0.333, −0.25) | 1.6316 | 1.7020 | 1.7087 | 3.6004 | 3.7014 | 3.8410 |
| (0.375, 0.167, −0.25) | 1.6158 | 1.7206 | 1.7226 | 3.6005 | 3.7016 | 3.8293 |
| (0.375, 0.333, 0.5) | 1.5901 | 1.6868 | 1.6901 | 3.6017 | 3.7019 | 3.8267 |
| (0.375, 0.5, 0.5) | 1.5953 | 1.6807 | 1.6848 | 3.6018 | 3.7017 | 3.8325 |
| (0.5, 0, 0) | 1.6263 | 1.7642 | 1.7717 | 3.6024 | 3.7007 | 3.8393 |
| (0.375, 0.5, −0.25) | 1.6118 | 1.6681 | 1.6715 | 3.6027 | 3.7027 | 3.8324 |
| (0.375, 0.333, −0.25) | 1.5995 | 1.6805 | 1.6835 | 3.6028 | 3.7028 | 3.8267 |
| (0.5, 0, 0.25) | 1.6144 | 1.7588 | 1.7671 | 3.6036 | 3.7001 | 3.8388 |
| (0.5, 0.167, 0) | 1.6334 | 1.7437 | 1.7511 | 3.6036 | 3.7010 | 3.8402 |
| (0.5, 0, 0.5) | 1.6013 | 1.7532 | 1.7628 | 3.6047 | 3.6994 | 3.8383 |
| (0.5, 0.167, 0.25) | 1.6344 | 1.7305 | 1.7385 | 3.6047 | 3.7004 | 3.8397 |
| (0.5, 0.167, −0.25) | 1.6081 | 1.7466 | 1.7534 | 3.6049 | 3.7007 | 3.8399 |
| (0.5, 0.167, 0.5) | 1.6067 | 1.7349 | 1.7425 | 3.6059 | 3.6999 | 3.8392 |
| (0.5, 0.333, 0) | 1.6348 | 1.7040 | 1.7085 | 3.6062 | 3.7020 | 3.8416 |
| (0.5, 0.333, 0.25) | 1.6347 | 1.6885 | 1.6903 | 3.6071 | 3.7014 | 3.8410 |
| (0.5, 0.333, −0.25) | 1.6070 | 1.7127 | 1.7151 | 3.6073 | 3.7017 | 3.8412 |
| (0.5, 0.5, 0) | 1.6299 | 1.6839 | 1.6848 | 3.6075 | 3.7025 | 3.8420 |
| (0.5, 0.333, 0.5) | 1.5994 | 1.7020 | 1.7020 | 3.6084 | 3.7012 | 3.8407 |
| (0.5, 0.5, 0.25) | 1.6124 | 1.6802 | 1.6830 | 3.6085 | 3.7021 | 3.8415 |
| (0.5, 0.5, 0.5) | 1.5907 | 1.6776 | 1.6836 | 3.6098 | 3.7019 | 3.8412 |

BoltzTraP2 returned 1.8371 eV for the valence band's top and 3.5756 eV for the conduction band's bottom. Their difference is a gap of 1.739 eV, against 1.704 eV in the run that relaxed the cell, which had rVV10 and other settings. The gap is left as it is, with no hybrid's correction.

A series can swing between its points, so 40 further k-points beside the edges were calculated and kept out of the fit:

| k | V1 calculated | V1 fitted | C1 calculated | C1 fitted |
| --- | --- | --- | --- | --- |
| (0.004, −0.012, 0.239) | 1.8188 | 1.8188 | 3.5869 | 3.5868 |
| (−0.02, −0.009, 0.278) | 1.8192 | 1.8192 | 3.5871 | 3.5871 |
| (−0.012, 0.032, 0.179) | 1.8077 | 1.8079 | 3.5866 | 3.5867 |
| (−0.051, 0.059, 0.307) | 1.8108 | 1.8111 | 3.5863 | 3.5864 |
| (0.004, −0.012, 0.489) | 1.8370 | 1.8370 | 3.5873 | 3.5874 |
| (−0.02, −0.009, −0.472) | 1.8366 | 1.8366 | 3.5872 | 3.5873 |
| (−0.012, 0.032, 0.429) | 1.8330 | 1.8330 | 3.5872 | 3.5872 |
| (−0.051, 0.059, −0.443) | 1.8339 | 1.8338 | 3.5859 | 3.5860 |
| (0.004, 0.155, 0.489) | 1.8262 | 1.8263 | 3.5860 | 3.5860 |
| (−0.02, 0.158, −0.472) | 1.8270 | 1.8270 | 3.5851 | 3.5853 |
| (−0.012, 0.199, 0.429) | 1.8132 | 1.8130 | 3.5846 | 3.5846 |
| (−0.051, 0.226, −0.443) | 1.8159 | 1.8154 | 3.5822 | 3.5823 |
| (0.004, 0.488, −0.011) | 1.7467 | 1.7467 | 3.5785 | 3.5784 |
| (−0.02, 0.491, 0.028) | 1.7461 | 1.7461 | 3.5785 | 3.5785 |
| (−0.012, −0.468, −0.071) | 1.7471 | 1.7472 | 3.5786 | 3.5786 |
| (−0.051, −0.441, 0.057) | 1.7487 | 1.7476 | 3.5805 | 3.5803 |
| (0.004, 0.488, 0.239) | 1.7550 | 1.7551 | 3.5772 | 3.5772 |
| (−0.02, 0.491, 0.278) | 1.7565 | 1.7569 | 3.5770 | 3.5772 |
| (−0.012, −0.468, 0.179) | 1.7552 | 1.7547 | 3.5780 | 3.5780 |
| (−0.051, −0.441, 0.307) | 1.7660 | 1.7653 | 3.5792 | 3.5793 |
| (0.004, 0.488, 0.489) | 1.7695 | 1.7694 | 3.5756 | 3.5757 |
| (−0.02, 0.491, −0.472) | 1.7694 | 1.7695 | 3.5758 | 3.5758 |
| (−0.012, −0.468, 0.429) | 1.7705 | 1.7703 | 3.5761 | 3.5762 |
| (−0.051, −0.441, −0.443) | 1.7731 | 1.7724 | 3.5783 | 3.5782 |
| (0.129, −0.012, 0.239) | 1.8178 | 1.8178 | 3.5837 | 3.5837 |
| (0.105, −0.009, 0.278) | 1.8235 | 1.8237 | 3.5844 | 3.5844 |
| (0.113, 0.032, 0.179) | 1.8093 | 1.8096 | 3.5848 | 3.5848 |
| (0.074, 0.059, 0.307) | 1.8228 | 1.8229 | 3.5862 | 3.5862 |
| (0.129, −0.345, −0.011) | 1.7632 | 1.7631 | 3.5792 | 3.5793 |
| (0.105, −0.342, 0.028) | 1.7693 | 1.7695 | 3.5786 | 3.5788 |
| (0.113, −0.302, −0.071) | 1.7656 | 1.7651 | 3.5796 | 3.5798 |
| (0.074, −0.274, 0.057) | 1.7873 | 1.7873 | 3.5796 | 3.5798 |
| (0.129, −0.345, 0.239) | 1.7922 | 1.7922 | 3.5785 | 3.5784 |
| (0.105, −0.342, 0.278) | 1.7940 | 1.7940 | 3.5783 | 3.5783 |
| (0.113, −0.302, 0.179) | 1.7976 | 1.7980 | 3.5783 | 3.5784 |
| (0.074, −0.274, 0.307) | 1.8097 | 1.8094 | 3.5796 | 3.5797 |
| (0.129, −0.178, 0.239) | 1.8185 | 1.8186 | 3.5802 | 3.5803 |
| (0.105, −0.175, 0.278) | 1.8218 | 1.8217 | 3.5809 | 3.5810 |
| (0.113, −0.135, 0.179) | 1.8176 | 1.8178 | 3.5813 | 3.5813 |
| (0.074, −0.108, 0.307) | 1.8292 | 1.8290 | 3.5836 | 3.5837 |

Over all the bands, weighted by how near each level is to its edge, the root mean square miss is 0.7 meV. The series doesn't overshoot the calculated edges.

### Valleys and band edges

A valley is a minimum of a band's distance from the gap. Minima with a barrier of under 15 meV between them count as one valley, which is placed at a point of symmetry if it holds one, and its depth is that of its lowest point. These lie within 0.3 eV of their edge. Copies are those that symmetry makes, less any that are joined in that way, and more copies or bands hold more carriers at the same energy. Each band here holds one electron to a cell, since the two spins are counted apart.

| Carriers | k | Depth (eV) | Copies | Bands |
| --- | --- | --- | --- | --- |
| holes | (0, 0, 0.5) | 0.000 | 1 | 2 |
| holes | (−0.292, 0.062, −0.139) | 0.132 | 2 | 2 |
| holes | (0.25, −0.292, 0.5) | 0.246 | 2 | 2 |
| electrons | (0, 0.5, 0.5) | 0.000 | 1 | 1 |
| electrons | (0, 0.5, 0) | 0.066 | 1 | 1 |
| electrons | (0, 0.5, 0.5) | 0.200 | 1 | 1 |
| electrons | (0, 0.5, 0) | 0.290 | 1 | 1 |

The highest valence band is 0.17 eV wide among the calculated points, and the lowest conduction band 0.03 eV.

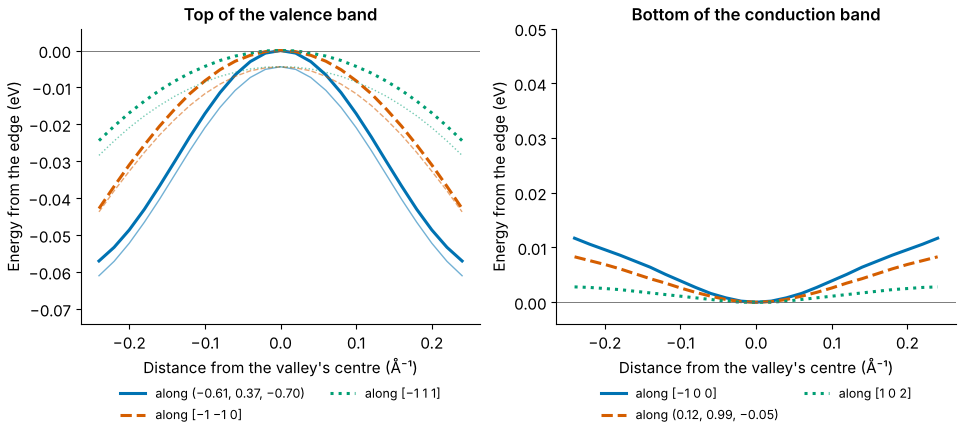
The interpolated bands of Cd5Bi6PbO18F6 (F1) near each edge, in r²SCAN, along the three principal axes of that side's conductivity. Thick lines are the band at the edge, and thin ones any of the next three that come into view. The two panels have their own scales.

The band at the holes' edge, in eV from that edge, through k = (0, 0, 0.5):

| Distance (Å⁻¹) | Along (−0.61, 0.37, −0.70) | Along [−1 −1 0] | Along [−1 1 1] |
| --- | --- | --- | --- |
| −0.24 | −0.0570 | −0.0428 | −0.0244 |
| −0.22 | −0.0533 | −0.0368 | −0.0205 |
| −0.20 | −0.0486 | −0.0310 | −0.0169 |
| −0.18 | −0.0430 | −0.0256 | −0.0137 |
| −0.16 | −0.0367 | −0.0205 | −0.0108 |
| −0.14 | −0.0301 | −0.0159 | −0.0083 |
| −0.12 | −0.0234 | −0.0117 | −0.0061 |
| −0.10 | −0.0171 | −0.0082 | −0.0043 |
| −0.08 | −0.0114 | −0.0052 | −0.0027 |
| −0.06 | −0.0066 | −0.0029 | −0.0015 |
| −0.04 | −0.0030 | −0.0013 | −0.0007 |
| −0.02 | −0.0007 | −0.0003 | −0.0001 |
| 0.00 | 0.0000 | 0.0000 | 0.0000 |
| 0.02 | −0.0007 | −0.0003 | −0.0001 |
| 0.04 | −0.0030 | −0.0013 | −0.0007 |
| 0.06 | −0.0066 | −0.0029 | −0.0015 |
| 0.08 | −0.0114 | −0.0052 | −0.0027 |
| 0.10 | −0.0171 | −0.0082 | −0.0043 |
| 0.12 | −0.0234 | −0.0117 | −0.0061 |
| 0.14 | −0.0301 | −0.0159 | −0.0083 |
| 0.16 | −0.0367 | −0.0205 | −0.0108 |
| 0.18 | −0.0430 | −0.0256 | −0.0137 |
| 0.20 | −0.0486 | −0.0310 | −0.0169 |
| 0.22 | −0.0533 | −0.0368 | −0.0205 |
| 0.24 | −0.0570 | −0.0428 | −0.0244 |

Its rise is its mean move away from the gap at ±0.04 Å⁻¹, and a parabola has m/mₑ = 3.81 eV Å² × k² over that rise. These masses are the fitted series' at this one point, and the next section's average over all the warm carriers.

| Along | Rise (meV) | Mass (mₑ) |
| --- | --- | --- |
| (−0.61, 0.37, −0.70) | 3.00 | 2.0 |
| [−1 −1 0] | 1.30 | 4.7 |
| [−1 1 1] | 0.70 | 8.7 |

The band at the electrons' edge, in eV from that edge, through k = (0, 0.5, 0.5):

| Distance (Å⁻¹) | Along [−1 0 0] | Along (0.12, 0.99, −0.05) | Along [1 0 2] |
| --- | --- | --- | --- |
| −0.24 | 0.0117 | 0.0083 | 0.0028 |
| −0.22 | 0.0106 | 0.0076 | 0.0027 |
| −0.20 | 0.0096 | 0.0069 | 0.0025 |
| −0.18 | 0.0086 | 0.0061 | 0.0023 |
| −0.16 | 0.0075 | 0.0052 | 0.0020 |
| −0.14 | 0.0064 | 0.0043 | 0.0017 |
| −0.12 | 0.0051 | 0.0035 | 0.0014 |
| −0.10 | 0.0039 | 0.0026 | 0.0011 |
| −0.08 | 0.0027 | 0.0018 | 0.0008 |
| −0.06 | 0.0016 | 0.0011 | 0.0005 |
| −0.04 | 0.0008 | 0.0005 | 0.0002 |
| −0.02 | 0.0002 | 0.0001 | 0.0000 |
| 0.00 | 0.0000 | 0.0000 | 0.0000 |
| 0.02 | 0.0002 | 0.0001 | 0.0000 |
| 0.04 | 0.0008 | 0.0005 | 0.0002 |
| 0.06 | 0.0016 | 0.0011 | 0.0005 |
| 0.08 | 0.0027 | 0.0018 | 0.0008 |
| 0.10 | 0.0039 | 0.0026 | 0.0011 |
| 0.12 | 0.0051 | 0.0035 | 0.0014 |
| 0.14 | 0.0064 | 0.0043 | 0.0017 |
| 0.16 | 0.0075 | 0.0052 | 0.0020 |
| 0.18 | 0.0086 | 0.0061 | 0.0023 |
| 0.20 | 0.0096 | 0.0069 | 0.0025 |
| 0.22 | 0.0106 | 0.0076 | 0.0027 |
| 0.24 | 0.0117 | 0.0083 | 0.0028 |

Its rises and masses are found in the same way. A rise that is smaller than the fit's miss gives only a rough mass.

| Along | Rise (meV) | Mass (mₑ) |
| --- | --- | --- |
| [−1 0 0] | 0.80 | 7.6 |
| (0.12, 0.99, −0.05) | 0.50 | 12 |
| [1 0 2] | 0.20 | flat |

### Effective masses

The mass that counts for conduction averages over every valley and band that the carriers occupy. With one time τ between collisions, σ = ne²τ/m, so the calculated σ/τ and n give the tensor 1/m without any knowledge of τ.

For holes at 300 K, BoltzTraP2 returned these densities and conductivities, with σ/τ in 10¹⁶ S/(m s):

| Fermi level into the band (eV) | Holes per cm³ | xx | xy | xz | yy | yz | zz |
| --- | --- | --- | --- | --- | --- | --- | --- |
| −0.260 | 1.40×10¹⁶ | 0.0053 | 0.0001 | 0.0012 | 0.0051 | −0.0009 | 0.0051 |
| −0.240 | 3.03×10¹⁶ | 0.0115 | 0.0003 | 0.0027 | 0.0110 | −0.0020 | 0.0111 |
| −0.220 | 6.56×10¹⁶ | 0.0250 | 0.0006 | 0.0058 | 0.0239 | −0.0043 | 0.0240 |
| −0.200 | 1.42×10¹⁷ | 0.0541 | 0.0012 | 0.0125 | 0.0518 | −0.0094 | 0.0520 |
| −0.180 | 3.08×10¹⁷ | 0.1173 | 0.0027 | 0.0271 | 0.1123 | −0.0203 | 0.1126 |
| −0.160 | 6.68×10¹⁷ | 0.2542 | 0.0058 | 0.0586 | 0.2434 | −0.0439 | 0.2440 |
| −0.140 | 1.45×10¹⁸ | 0.5504 | 0.0126 | 0.1269 | 0.5271 | −0.0949 | 0.5284 |
| −0.120 | 3.13×10¹⁸ | 1.1906 | 0.0272 | 0.2741 | 1.1404 | −0.2050 | 1.1425 |
| −0.100 | 6.77×10¹⁸ | 2.5694 | 0.0584 | 0.5901 | 2.4620 | −0.4405 | 2.4635 |
| −0.080 | 1.46×10¹⁹ | 5.5169 | 0.1241 | 1.2602 | 5.2905 | −0.9375 | 5.2798 |
| −0.060 | 3.11×10¹⁹ | 11.7205 | 0.2574 | 2.6470 | 11.2589 | −1.9542 | 11.1739 |
| −0.040 | 6.55×10¹⁹ | 24.3734 | 0.5054 | 5.3764 | 23.4957 | −3.9046 | 23.0552 |

Between those rows, the 1.0×10¹⁷ holes per cm³ of a net doping of 10¹⁷ have this σ/τ, in the same unit:

```
    0.038068     0.000873     0.008782
    0.000873     0.036451    -0.006577
    0.008782    -0.006577     0.036555
```

Dividing by ne²/mₑ = 0.2818, also in that unit, gives 1/m in 1/mₑ:

```
    0.13509     0.00310     0.03117
    0.00310     0.12935    -0.02334
    0.03117    -0.02334     0.12972
```

Its principal masses are 5.9 along (0.61, −0.37, 0.70), 7.4 along [1 1 0] and 11 along [−1 1 1]. The conductivity mass of grains side by side is their harmonic mean, 7.61 mₑ. The Fermi level lies 0.209 eV from the edge, inside the gap, where one parabolic band of free electrons would hold 7.71×10¹⁵ per cm³. The density-of-states mass is therefore (1.00×10¹⁷/7.71×10¹⁵)^(2/3) = 5.52 mₑ.

With four different tenths of the k-points left out of the fit, though never the two at the edges, the conductivity mass is 7.629, 7.608, 7.655 and 7.719. Its largest change, 0.11 mₑ, is taken as the error from the sampling.

For electrons at 300 K, BoltzTraP2 returned these densities and conductivities, with σ/τ in 10¹⁶ S/(m s):

| Fermi level into the band (eV) | Electrons per cm³ | xx | xy | xz | yy | yz | zz |
| --- | --- | --- | --- | --- | --- | --- | --- |
| −0.299 | 1.05×10¹⁶ | 0.0005 | −0.0001 | 0.0000 | 0.0001 | 0.0000 | 0.0000 |
| −0.279 | 2.28×10¹⁶ | 0.0010 | −0.0001 | 0.0000 | 0.0001 | 0.0000 | 0.0001 |
| −0.259 | 4.94×10¹⁶ | 0.0022 | −0.0002 | 0.0000 | 0.0003 | 0.0000 | 0.0001 |
| −0.239 | 1.07×10¹⁷ | 0.0048 | −0.0005 | 0.0000 | 0.0007 | 0.0000 | 0.0003 |
| −0.219 | 2.32×10¹⁷ | 0.0103 | −0.0011 | 0.0000 | 0.0014 | 0.0000 | 0.0006 |
| −0.199 | 5.03×10¹⁷ | 0.0224 | −0.0024 | −0.0001 | 0.0031 | −0.0001 | 0.0012 |
| −0.179 | 1.09×10¹⁸ | 0.0485 | −0.0053 | −0.0001 | 0.0067 | −0.0002 | 0.0027 |
| −0.159 | 2.36×10¹⁸ | 0.1050 | −0.0115 | −0.0002 | 0.0144 | −0.0004 | 0.0057 |
| −0.139 | 5.11×10¹⁸ | 0.2272 | −0.0247 | −0.0005 | 0.0311 | −0.0008 | 0.0124 |
| −0.119 | 1.10×10¹⁹ | 0.4902 | −0.0532 | −0.0011 | 0.0670 | −0.0017 | 0.0267 |
| −0.099 | 2.38×10¹⁹ | 1.0518 | −0.1134 | −0.0023 | 0.1429 | −0.0035 | 0.0571 |
| −0.079 | 5.07×10¹⁹ | 2.2309 | −0.2372 | −0.0049 | 0.2996 | −0.0075 | 0.1202 |

Between those rows, the 1.0×10¹⁷ electrons per cm³ of a net doping of 10¹⁷ have this σ/τ, in the same unit:

```
    0.004450    -0.000486    -0.000010
   -0.000486     0.000611    -0.000015
   -0.000010    -0.000015     0.000243
```

Dividing by ne²/mₑ = 0.2818, also in that unit, gives 1/m in 1/mₑ:

```
    0.01579    -0.00172    -0.00004
   -0.00172     0.00217    -0.00005
   -0.00004    -0.00005     0.00086
```

Its principal masses are over 30 along [1 0 0], over 30 along (0.12, 0.99, −0.05) and over 30 along [1 0 2]. The conductivity mass of grains side by side is their harmonic mean, 159 mₑ, which says only that the band is flat and its carriers are localised. The Fermi level lies 0.240 eV from the edge, inside the gap, where one parabolic band of free electrons would hold 2.30×10¹⁵ per cm³. The density-of-states mass is therefore (1.00×10¹⁷/2.30×10¹⁵)^(2/3) = 12.4 mₑ.

With four different tenths of the k-points left out of the fit, though never the two at the edges, the conductivity mass is 159.9, 159.9, 160.1 and 160.2. Its largest change, 0.77 mₑ, is taken as the error from the sampling. BoltzTraP2's four fits and sums, for both carriers, took 32 s on 4 CPUs (AMD EPYC).

Hotter carriers reach further from the edge, where a band is no longer a parabola and other valleys begin:

| Carriers | T (K) | Lightest | Middle | Heaviest | Conductivity mass | Density-of-states mass |
| --- | --- | --- | --- | --- | --- | --- |
| holes | 300 | 5.92 | 7.44 | 11.0 | 7.61 | 5.52 |
| holes | 600 | 10.4 | 12.8 | 16.2 | 12.7 | 5.73 |
| holes | 900 | 14.6 | 19.3 | 24.0 | 18.5 | 5.64 |
| electrons | 300 | over 30 | over 30 | over 30 | over 30 | 12.4 |
| electrons | 600 | over 30 | over 30 | over 30 | over 30 | 8.12 |
| electrons | 900 | over 30 | over 30 | over 30 | over 30 | 6.39 |

### Polarons

A carrier in a polar crystal polarises the ions round it, and drags that cloud along. The coupling comes from the gap between the electronic permittivity ε∞ and the static one ε₀, which were calculated with the infrared response:

```
    3.950    -0.021    -0.043
   -0.021     3.949    -0.105
   -0.043    -0.105     3.699
```

```
   14.170     0.923     0.396
    0.923    16.830    -2.588
    0.396    -2.588    17.398
```

For long waves along x, y and z the longitudinal modes are the zeros of ε(ω), and each contributes a part of 1/ε∞ − 1/ε₀, here divided by three for the mean over the directions. The strongest are:

| Wave along | Energy (meV) | Frequency (THz) | Part of 1/ε∞ − 1/ε₀ |
| --- | --- | --- | --- |
| y | 72.4 | 17.52 | 0.0111 |
| x | 72.9 | 17.63 | 0.0102 |
| x | 66.9 | 16.18 | 0.0074 |
| y | 75.2 | 18.18 | 0.0071 |
| y | 67.2 | 16.25 | 0.0068 |
| z | 62.9 | 15.22 | 0.0060 |
| z | 72.2 | 17.46 | 0.0048 |
| z | 79.7 | 19.27 | 0.0043 |
| z | 53.9 | 13.03 | 0.0042 |
| z | 64.0 | 15.47 | 0.0036 |
| x | 79.6 | 19.24 | 0.0036 |
| z | 62.4 | 15.08 | 0.0034 |
| z | 75.0 | 18.15 | 0.0029 |
| x | 62.4 | 15.08 | 0.0028 |
| z | 55.9 | 13.53 | 0.0027 |
| x | 74.7 | 18.07 | 0.0026 |
| z | 35.9 | 8.67 | 0.0025 |
| y | 37.7 | 9.11 | 0.0023 |
| x | 13.6 | 3.28 | 0.0023 |
| z | 47.6 | 11.50 | 0.0022 |
| z | 24.2 | 5.84 | 0.0020 |
| x | 53.0 | 12.82 | 0.0019 |
| z | 48.8 | 11.81 | 0.0019 |
| y | 8.0 | 1.94 | 0.0019 |
| x | 58.2 | 14.08 | 0.0018 |
| z | 46.4 | 11.21 | 0.0018 |
| y | 53.1 | 12.83 | 0.0018 |
| y | 69.5 | 16.80 | 0.0017 |
| y | 31.9 | 7.71 | 0.0017 |
| z | 6.3 | 1.52 | 0.0017 |

All of them add up to 0.1964. They are replaced by the one phonon that a slow carrier would absorb as often, which is 36.1 meV at 300 K.

The electrons have a mass over 30, so they are localised already, and the models of a polaron and a hydrogen-like dopant don't apply to them.

For holes, with their conductivity mass at 300 K, Fröhlich's coupling is α = (1/ε∞ − 1/ε₀) √(m Ry/ħω) = 0.1964 × √(7.61 × 13.606/0.0361) = 10.51. Feynman's model ties the carrier by a spring to a second particle that stands for the cloud, and chooses its two frequencies v and w, in units of ω, to make the energy least. At 0 K they are 13.95 and 1.18, which binds the polaron by 528 meV. At 300 K the free energy is least for 17.91 and 2.03. The length √(ħ/mω) is 5.3 Å, so the radius is 5.3 × √(3v/(2(v² − w²))) = 1.5 Å. That is under 5 Å, no more than a few bonds, so the continuum fails: its binding isn't to be believed, and its mass and mobility aren't given. Such a carrier is likely to trap itself on one site and move by hopping.

| Carriers | T (K) | Phonon (meV) | α | v | w | Radius (Å) |
| --- | --- | --- | --- | --- | --- | --- |
| holes | 300 | 36.1 | 10.51 | 17.91 | 2.03 | 1.5 |
| holes | 600 | 37.8 | 10.28 | 20.80 | 4.68 | 1.4 |
| holes | 900 | 37.9 | 10.27 | 25.11 | 8.13 | 1.3 |

The model takes one round, parabolic band, with its mass at 300 K in every row, and one phonon, and leaves out the short-range pull of the lattice, which can trap a carrier even where the radius is large.

### The undoped crystal, and its dopants

A band holds carriers as N = 2(m kT/2πħ²)^(3/2) levels at its edge would, with m the density-of-states mass above. Heat then excites nᵢ = √(N_c N_v) exp(−E_g/2kT) of each kind. The gap is 1.739 eV, as these bands have it, with no hybrid's correction, which may make nᵢ too high, and is kept at its value for atoms at rest.

| T (K) | N_c (per cm³) | N_v (per cm³) | E_g/2kT | nᵢ (per cm³) | Fermi level above the valence top (eV) |
| --- | --- | --- | --- | --- | --- |
| 300 | 1.09×10²¹ | 3.26×10²⁰ | 33.63 | 1.49×10⁶ | 0.854 |
| 600 | 1.64×10²¹ | 9.73×10²⁰ | 16.81 | 6.31×10¹³ | 0.856 |
| 900 | 2.11×10²¹ | 1.75×10²¹ | 11.21 | 2.60×10¹⁶ | 0.862 |

A singly charged acceptor that kept the band's shape would hold one of its holes as a hydrogen atom does. With the mean static permittivity of 16.13, it is bound by 13.606 eV × 7.61/16.13² = 398 meV, at a radius of 0.529 Å × 16.13/7.61 = 1.1 Å. That is under 5 Å, too small for this picture, so the real level depends on the dopant and is likely to be deep.

### Limits

A mass's error bar is its largest change when a tenth of the k-points is left out of the fit. That covers the sampling alone, and not the functional or the model. Any open shell's filling is the one in which the run settled, and wasn't compared with others. No Boltzmann mobility is given. Moments that heat has disordered would scatter the carriers and change their bands, which this calculation leaves out. Whether the crystal can be doped is a question for its defects.
